# The orderings of Rb3Li2Tl2Ag2Sb9O27 on framework F1

The nominal charges in Rb3Li2Tl2Ag2Sb9O27 are Rb +1, Li +1, Tl +1, Ag +1, Sb +5 and O -2. This lists ways in which its elements can be arranged on one framework, each relaxed, atoms and cell together. These energies come from a learned interatomic potential, not from DFT, and are for static structures at zero pressure.

Framework F1 was taken from state S1. In its cell of 45 atoms, Li, Rb, Ag and Tl share sites, which gives 7560 arrangements. With the shared sites taken as alike it has space group P1, and 1 symmetry operations map the cell on itself. 1817 distinct ones were relaxed. A lattice cluster expansion proposed most of them, by importance sampling, but every energy is the potential's own. In 1565 the atoms left the framework as they relaxed. Most random orderings don't keep this framework.

The mean cell, in Å and degrees: a 8.011, b 8.177, c 10.531, α 72.9, β 84.9, γ 73.6
Its other atoms, in fractional coordinates:
Sb 0.451 0.875 0.034
Sb 0.686 0.751 0.823
Sb 0.916 0.630 0.604
Sb 0.123 0.532 0.374
Sb 0.344 0.429 0.144
Sb 0.574 0.310 0.930
Sb 0.805 0.191 0.716
Sb 0.016 0.081 0.486
Sb 0.220 0.982 0.251
O 0.197 0.987 0.063
O 0.467 0.863 0.224
O 0.467 0.116 0.959
O 0.433 0.848 0.854
O 0.708 0.776 0.003
O 0.690 0.999 0.736
O 0.666 0.740 0.638
O 0.942 0.663 0.781
O 0.909 0.884 0.512
O 0.874 0.611 0.424
O 0.162 0.550 0.553
O 0.129 0.776 0.298
O 0.094 0.539 0.183
O 0.370 0.412 0.339
O 0.420 0.639 0.107
O 0.330 0.458 0.951
O 0.586 0.286 0.122
O 0.686 0.505 0.905
O 0.572 0.349 0.736
O 0.814 0.147 0.912
O 0.919 0.382 0.695
O 0.778 0.224 0.520
O 0.037 0.035 0.683
O 0.116 0.283 0.456
O 0.985 0.124 0.291
O 0.257 0.954 0.446
O 0.292 0.200 0.215
The shared sites:
1 0.011 0.343 0.967
2 0.690 0.995 0.563
3 0.766 0.955 0.256
4 0.979 0.844 0.042
5 0.196 0.747 0.816
6 0.494 0.606 0.494
7 0.331 0.176 0.393
8 0.295 0.203 0.714
9 0.749 0.471 0.236

Each line gives the elements on the shared sites in that order, the space group before relaxing if it isn't P1, the number of arrangements that symmetry makes the same as this one, the relaxed volume in Å³/atom, and the energy in meV per atom above the lowest state of Rb3Li2Tl2Ag2Sb9O27 that the search found. These are the 100 lowest of the 1817, in no order.

Rb Li Tl Ag Ag Tl Li Rb Rb, ×1, 14.05, +1.3
Li Tl Rb Ag Tl Rb Li Rb Ag, ×1, 14.10, +5.3
Ag Li Tl Li Rb Rb Tl Rb Ag, ×1, 14.06, +5.9
Rb Li Rb Tl Ag Ag Li Rb Tl, ×1, 13.95, +4.9
Ag Li Rb Tl Rb Rb Tl Li Ag, ×1, 14.17, +2.3, left the framework
Rb Li Ag Ag Rb Tl Li Rb Tl, ×1, 13.97, +4.4, left the framework
Tl Li Rb Tl Rb Ag Li Rb Ag, ×1, 14.01, +4.9, left the framework
Ag Li Rb Rb Tl Rb Li Tl Ag, ×1, 14.06, +1.4
Li Li Rb Rb Tl Ag Tl Rb Ag, ×1, 14.16, +5.6, left the framework
Li Li Rb Ag Ag Rb Tl Tl Rb, ×1, 14.07, +5.6
Tl Li Rb Ag Ag Rb Li Tl Rb, ×1, 14.05, +4.3
Tl Tl Li Ag Ag Rb Rb Li Rb, ×1, 14.15, +6.0, left the framework
Ag Li Rb Tl Rb Rb Li Tl Ag, ×1, 14.06, 0.0
Rb Tl Li Ag Ag Rb Li Tl Rb, ×1, 14.15, +3.8, left the framework
Ag Tl Rb Li Ag Rb Li Rb Tl, ×1, 14.11, +3.4
Ag Tl Rb Li Rb Rb Li Tl Ag, ×1, 14.10, +1.6
Li Li Rb Tl Rb Ag Tl Rb Ag, ×1, 14.19, +3.5, left the framework
Ag Li Li Rb Tl Rb Tl Ag Rb, ×1, 14.26, +5.1, left the framework
Rb Li Li Ag Ag Tl Tl Rb Rb, ×1, 14.16, +3.6, left the framework
Li Tl Tl Ag Ag Rb Li Rb Rb, ×1, 14.12, +2.1
Ag Li Tl Tl Rb Rb Li Ag Rb, ×1, 13.98, +0.9
Tl Tl Li Ag Ag Rb Li Rb Rb, ×1, 14.18, +4.4, left the framework
Ag Li Rb Rb Tl Rb Tl Li Ag, ×1, 14.14, +4.7, left the framework
Rb Tl Tl Ag Ag Rb Li Li Rb, ×1, 14.26, +4.4, left the framework
Ag Li Rb Rb Li Rb Tl Ag Tl, ×1, 14.07, +4.9, left the framework
Tl Li Rb Rb Rb Ag Tl Li Ag, ×1, 14.25, +4.3, left the framework
Rb Li Tl Ag Ag Rb Li Rb Tl, ×1, 14.07, +1.4
Ag Li Tl Rb Li Rb Tl Ag Rb, ×1, 14.09, +4.0
Tl Li Ag Rb Rb Rb Li Tl Ag, ×1, 13.92, +5.3, left the framework
Ag Rb Li Ag Tl Rb Tl Li Rb, ×1, 14.12, +5.9, left the framework
Li Tl Rb Ag Ag Rb Li Rb Tl, ×1, 14.06, +4.7
Ag Li Rb Tl Rb Rb Li Ag Tl, ×1, 13.96, +4.0
Tl Li Rb Li Ag Ag Tl Rb Rb, ×1, 14.16, +5.2
Li Li Rb Rb Rb Ag Tl Tl Ag, ×1, 14.19, +3.6, left the framework
Rb Li Rb Li Ag Ag Tl Tl Rb, ×1, 14.15, +6.0
Rb Tl Tl Ag Ag Rb Li Rb Li, ×1, 14.18, +3.8, left the framework
Tl Li Ag Ag Rb Rb Li Tl Rb, ×1, 13.98, +0.9
Ag Rb Li Rb Ag Tl Tl Li Rb, ×1, 14.11, +3.4, left the framework
Tl Li Tl Ag Rb Rb Li Rb Ag, ×1, 14.06, +5.9
Li Li Rb Ag Rb Tl Tl Rb Ag, ×1, 14.11, +5.4
Ag Li Rb Li Tl Rb Tl Ag Rb, ×1, 14.13, +5.7
Ag Tl Rb Rb Rb Tl Li Li Ag, ×1, 14.16, +3.6, left the framework
Li Li Tl Ag Rb Rb Tl Rb Ag, ×1, 14.13, +2.5
Ag Tl Rb Li Tl Rb Li Rb Ag, ×1, 14.07, +4.2
Ag Li Rb Tl Tl Rb Li Rb Ag, ×1, 14.03, +5.6
Tl Li Rb Rb Rb Ag Li Tl Ag, ×1, 13.99, +2.2, left the framework
Rb Li Tl Tl Ag Ag Li Rb Rb, ×1, 13.99, +2.2
Rb Li Li Ag Ag Rb Tl Rb Tl, ×1, 14.17, +3.6, left the framework
Li Tl Tl Rb Rb Ag Li Rb Ag, ×1, 14.14, +6.0, left the framework
Ag Li Rb Li Ag Rb Tl Tl Rb, ×1, 14.13, +4.4
Rb Tl Tl Li Ag Ag Li Rb Rb, ×1, 14.19, +3.6, left the framework
Rb Tl Ag Ag Rb Rb Li Tl Li, ×1, 14.08, +4.0, left the framework
Li Li Rb Ag Ag Tl Tl Rb Rb, ×1, 14.07, +5.7
Tl Li Tl Ag Ag Rb Li Rb Rb, ×1, 14.06, 0.0
Ag Li Tl Tl Rb Rb Li Rb Ag, ×1, 14.05, +4.3
Ag Rb Li Rb Rb Tl Tl Li Ag, ×1, 14.16, +5.6, left the framework
Tl Li Ag Ag Rb Rb Li Rb Tl, ×1, 13.97, +2.9
Li Li Rb Ag Tl Rb Tl Rb Ag, ×1, 14.11, +3.4
Ag Tl Tl Li Rb Rb Li Rb Ag, ×1, 14.07, +5.6
Li Tl Rb Ag Ag Rb Li Tl Rb, ×1, 14.05, +5.9
Rb Li Ag Ag Rb Rb Li Tl Tl, ×1, 13.98, +1.2
Rb Li Tl Ag Ag Rb Li Tl Rb, ×1, 14.05, 0.0
Rb Li Tl Rb Tl Ag Li Rb Ag, ×1, 14.01, +5.4, left the framework
Tl Tl Ag Ag Rb Rb Li Rb Li, ×1, 14.09, +5.4, left the framework
Ag Li Rb Tl Li Rb Tl Ag Rb, ×1, 14.08, +5.4
Ag Li Rb Li Ag Rb Tl Rb Tl, ×1, 14.10, +5.4
Ag Li Rb Li Rb Rb Tl Tl Ag, ×1, 14.09, +2.1
Li Tl Ag Ag Tl Rb Li Rb Rb, ×1, 14.11, +6.0
Rb Li Li Ag Ag Rb Tl Tl Rb, ×1, 14.15, +3.3, left the framework
Ag Tl Rb Rb Tl Rb Li Li Ag, ×1, 14.17, +3.6, left the framework
Rb Li Tl Ag Ag Rb Tl Li Rb, ×1, 14.23, +5.9, left the framework
Tl Li Li Ag Ag Rb Tl Rb Rb, ×1, 14.17, +2.3, left the framework
Tl Li Rb Ag Ag Tl Li Rb Rb, ×1, 14.02, +5.5
Ag Li Rb Tl Rb Tl Li Rb Ag, ×1, 14.02, +5.5, left the framework
Rb Li Ag Ag Rb Rb Tl Li Tl, ×1, 14.16, +2.4, left the framework
Ag Rb Li Tl Ag Rb Tl Li Rb, ×1, 14.13, +2.5, left the framework
Li Li Tl Ag Ag Rb Tl Rb Rb, ×1, 14.11, +1.6
Rb Tl Li Ag Ag Tl Li Rb Rb, ×1, 14.16, +6.0, left the framework
Ag Li Rb Rb Rb Tl Li Tl Ag, ×1, 14.05, +1.3, left the framework
Li Li Rb Ag Ag Rb Tl Rb Tl, ×1, 14.07, +4.2
Rb Tl Ag Ag Tl Rb Li Rb Li, ×1, 14.08, +4.9, left the framework
Ag Li Rb Li Rb Rb Tl Ag Tl, ×1, 14.11, +6.0
Tl Li Rb Tl Ag Ag Li Rb Rb, ×1, 14.02, +4.9
Tl Li Tl Rb Rb Ag Li Rb Ag, ×1, 13.96, +4.4, left the framework
Ag Li Tl Rb Rb Rb Tl Li Ag, ×1, 14.17, +3.8, left the framework
Rb Li Ag Ag Rb Tl Li Tl Rb, ×1, 13.98, +2.8
Rb Li Rb Tl Ag Ag Li Tl Rb, ×1, 13.96, +4.4
Ag Li Rb Tl Tl Rb Li Ag Rb, ×1, 13.97, +2.9
Li Rb Ag Rb Tl Tl Ag Li Rb, ×1, 14.03, +5.6, left the framework
Rb Li Ag Ag Tl Rb Li Rb Tl, ×1, 13.95, +3.4
Rb Li Rb Ag Ag Rb Li Tl Tl, ×1, 14.04, +5.7
Rb Rb Li Li Ag Ag Tl Rb Tl, ×1, 14.16, +3.6, left the framework
Ag Li Tl Ag Rb Rb Li Tl Rb, ×1, 14.02, +5.6
Ag Li Rb Rb Rb Tl Tl Li Ag, ×1, 14.15, +4.6, left the framework
Li Tl Tl Ag Rb Rb Li Rb Ag, ×1, 14.12, +4.4
Ag Li Rb Li Tl Rb Tl Rb Ag, ×1, 14.07, +4.7
Tl Rb Li Rb Ag Ag Tl Li Rb, ×1, 14.07, +4.2, left the framework
Ag Li Tl Rb Rb Rb Li Tl Ag, ×1, 14.04, 0.0
Rb Tl Li Ag Ag Rb Li Rb Tl, ×1, 14.15, +4.5, left the framework
Tl Li Rb Ag Ag Rb Li Rb Tl, ×1, 14.06, +5.0

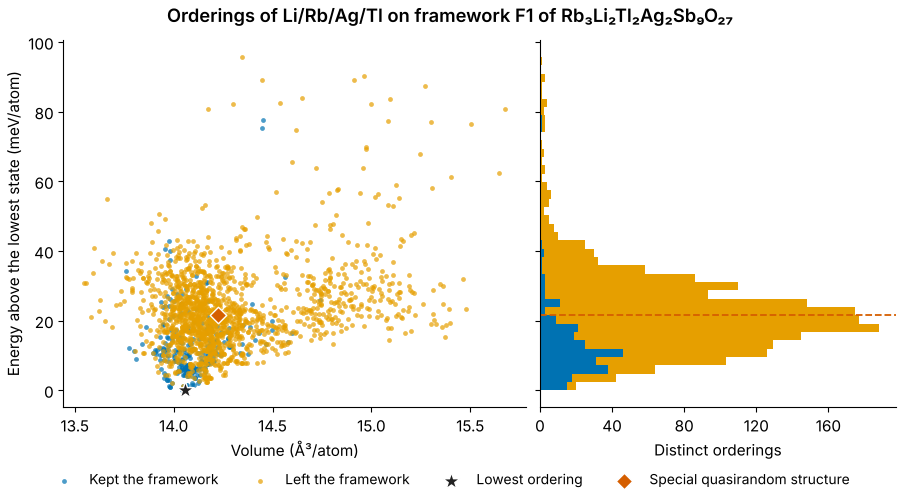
A sample of 1,817 orderings of Li/Rb/Ag/Tl in the 45-atom cell of framework F1, weighted towards low energies, lies from 0.0 to +95.7 meV/atom once relaxed. The special quasirandom structure lies at +21.5. In 1,565 the atoms left the framework.
